# The orderings of YScAl16Hg2O28 on framework F1

The nominal charges in YScAl16Hg2O28 are Y +3, Sc +3, Al +3, Hg +1 and O -2. This lists ways in which its elements can be arranged on one framework, each relaxed, atoms and cell together. These energies come from a learned interatomic potential, not from DFT, and are for static structures at zero pressure.

Framework F1 was taken from state S1. In its cell of 48 atoms, Al, Sc and Y share sites, which gives 306 arrangements. With the shared sites taken as alike it has space group P1, and 1 symmetry operations map the cell on itself. Symmetry leaves 306 distinct ones, and all were relaxed. In 50 the atoms left the framework as they relaxed.

The mean cell, in Å and degrees: a 7.346, b 7.548, c 9.571, α 81.7, β 88.2, γ 81.1
Its other atoms, in fractional coordinates:
Hg 0.337 0.830 0.394
Hg 0.535 0.522 0.393
O 0.501 0.305 0.124
O 0.825 0.902 0.428
O 0.768 0.798 0.904
O 0.982 0.881 0.677
O 0.620 0.931 0.147
O 0.096 0.523 0.698
O 0.162 0.669 0.923
O 0.256 0.054 0.137
O 0.373 0.678 0.128
O 0.535 0.562 0.892
O 0.618 0.237 0.456
O 0.422 0.920 0.922
O 0.746 0.640 0.681
O 0.898 0.408 0.906
O 0.995 0.809 0.177
O 0.904 0.538 0.414
O 0.285 0.325 0.911
O 0.488 0.402 0.671
O 0.130 0.422 0.181
O 0.879 0.230 0.688
O 0.670 0.190 0.918
O 0.748 0.552 0.137
O 0.096 0.103 0.420
O 0.059 0.030 0.892
O 0.254 0.153 0.674
O 0.875 0.176 0.185
O 0.359 0.773 0.687
O 0.631 0.012 0.688
The shared sites:
1 0.807 0.963 0.242
2 0.457 0.123 0.023
3 0.949 0.639 0.838
4 0.325 0.542 0.770
5 0.587 0.745 0.054
6 0.189 0.867 0.050
7 0.702 0.403 0.767
8 0.096 0.276 0.801
9 0.874 0.101 0.518
10 0.315 0.481 0.057
11 0.947 0.581 0.233
12 0.471 0.196 0.605
13 0.818 0.028 0.820
14 0.906 0.686 0.540
15 0.109 0.193 0.241
16 0.732 0.339 0.060
17 0.194 0.938 0.741
18 0.570 0.796 0.771

Each line gives the elements on the shared sites in that order, the space group before relaxing if it isn't P1, the number of arrangements that symmetry makes the same as this one, the relaxed volume in Å³/atom, and the energy in meV per atom above the lowest state of YScAl16Hg2O28 that the search found. These are the 100 lowest of the 306, in no order.

Al Al Al Al Al Al Al Al Al Al Al Al Al Y Al Al Sc Al, ×1, 10.74, +69.0
Al Al Al Al Al Y Al Al Al Al Al Al Al Al Al Sc Al Al, ×1, 11.23, +64.3
Al Al Al Al Al Al Al Y Al Al Al Al Al Sc Al Al Al Al, ×1, 11.12, +69.0
Al Al Y Al Al Al Al Al Sc Al Al Al Al Al Al Al Al Al, ×1, 10.81, +67.8
Al Al Al Al Al Al Al Al Al Sc Al Al Al Y Al Al Al Al, ×1, 10.79, +64.7
Al Y Al Al Al Al Al Al Al Al Al Al Al Al Sc Al Al Al, ×1, 10.79, +63.2
Al Al Al Al Al Al Al Al Y Al Al Al Al Al Al Al Al Sc, ×1, 10.64, +27.6
Y Al Al Al Al Al Al Al Al Al Al Al Al Al Al Al Al Sc, ×1, 10.69, +73.3
Al Al Al Al Al Sc Al Al Al Al Al Al Al Al Y Al Al Al, ×1, 10.75, +71.6
Al Al Al Al Al Y Al Al Al Sc Al Al Al Al Al Al Al Al, ×1, 11.14, +62.0
Al Al Al Al Al Al Al Al Al Al Al Al Al Y Al Sc Al Al, ×1, 10.86, +60.3
Sc Al Al Al Al Al Al Al Al Al Al Y Al Al Al Al Al Al, ×1, 10.48, +53.0
Al Al Al Al Al Al Al Al Sc Al Al Y Al Al Al Al Al Al, ×1, 10.43, +22.2
Al Al Al Al Al Al Al Y Al Al Al Al Al Al Al Al Sc Al, ×1, 10.95, +68.5, left the framework
Al Al Al Y Al Al Al Al Sc Al Al Al Al Al Al Al Al Al, ×1, 10.60, +60.3
Al Al Al Al Al Al Al Al Sc Al Al Al Al Al Y Al Al Al, ×1, 10.51, +50.4, left the framework
Sc Al Al Al Al Al Al Al Al Al Al Al Al Al Y Al Al Al, ×1, 10.67, +67.4
Al Al Al Al Al Sc Al Al Al Al Al Y Al Al Al Al Al Al, ×1, 10.60, +53.0
Al Al Al Al Al Al Al Sc Al Al Al Y Al Al Al Al Al Al, ×1, 10.59, +63.9
Al Al Al Al Al Y Al Al Al Al Al Al Al Sc Al Al Al Al, ×1, 10.99, +59.6
Al Al Al Al Al Al Al Al Al Al Al Y Sc Al Al Al Al Al, ×1, 10.65, +57.4
Al Sc Al Y Al Al Al Al Al Al Al Al Al Al Al Al Al Al, ×1, 10.79, +72.2, left the framework
Al Al Al Al Al Al Al Y Al Al Al Al Al Al Al Al Al Sc, ×1, 10.81, +68.9, left the framework
Al Al Al Sc Al Al Al Al Al Al Al Y Al Al Al Al Al Al, ×1, 10.51, +68.6
Al Y Al Al Al Al Al Al Sc Al Al Al Al Al Al Al Al Al, ×1, 10.79, +51.4
Al Al Al Al Al Al Al Al Y Al Al Al Al Sc Al Al Al Al, ×1, 10.66, 0.0
Al Al Sc Al Al Al Al Al Al Al Al Y Al Al Al Al Al Al, ×1, 10.55, +70.6
Y Al Al Al Al Al Al Al Al Al Al Al Al Sc Al Al Al Al, ×1, 10.65, +54.1
Al Al Y Al Al Al Al Al Al Al Al Al Al Al Sc Al Al Al, ×1, 10.57, +70.9
Al Al Al Al Al Al Al Al Y Al Al Al Al Al Al Sc Al Al, ×1, 10.60, +6.5
Y Al Al Al Al Al Al Al Al Al Al Al Al Al Al Sc Al Al, ×1, 10.73, +56.7
Al Al Sc Al Al Al Al Al Al Al Al Al Al Al Y Al Al Al, ×1, 10.53, +49.7, left the framework
Al Al Al Al Sc Al Al Al Al Al Al Y Al Al Al Al Al Al, ×1, 10.59, +64.5
Al Al Al Al Al Al Al Al Al Al Al Al Al Sc Al Al Y Al, ×1, 10.84, +69.6, left the framework
Al Al Al Al Y Al Al Al Sc Al Al Al Al Al Al Al Al Al, ×1, 10.75, +56.4
Al Al Al Al Al Al Al Al Al Al Al Al Al Y Al Al Al Sc, ×1, 10.89, +67.5
Al Al Al Al Al Al Sc Al Al Al Al Y Al Al Al Al Al Al, ×1, 10.64, +60.2
Al Al Al Al Al Al Al Al Y Sc Al Al Al Al Al Al Al Al, ×1, 10.67, +20.2
Y Al Al Al Al Al Al Al Al Sc Al Al Al Al Al Al Al Al, ×1, 10.71, +62.0
Al Sc Al Al Al Al Al Al Al Al Al Y Al Al Al Al Al Al, ×1, 10.60, +53.9
Al Al Al Al Al Al Al Al Y Al Al Al Al Al Al Al Sc Al, ×1, 10.62, +26.6
Al Al Al Sc Al Al Al Y Al Al Al Al Al Al Al Al Al Al, ×1, 10.87, +66.8, left the framework
Al Al Al Al Al Al Sc Al Al Al Al Al Al Y Al Al Al Al, ×1, 10.84, +68.7
Al Al Al Al Al Al Al Al Al Al Al Y Al Al Al Al Al Sc, ×1, 10.62, +56.9
Al Sc Al Al Al Y Al Al Al Al Al Al Al Al Al Al Al Al, ×1, 11.16, +67.8
Al Al Al Al Sc Al Al Al Al Al Al Al Al Y Al Al Al Al, ×1, 11.06, +63.9
Sc Al Al Al Al Al Al Al Y Al Al Al Al Al Al Al Al Al, ×1, 10.67, +26.3
Y Al Al Al Al Al Al Al Sc Al Al Al Al Al Al Al Al Al, ×1, 10.63, +39.5
Al Y Al Al Al Al Al Al Al Al Al Al Al Sc Al Al Al Al, ×1, 10.96, +72.5
Al Al Al Al Al Sc Al Al Al Al Al Al Al Al Al Al Y Al, ×1, 10.98, +66.5, left the framework
Sc Al Al Al Al Al Al Al Al Al Al Al Al Al Al Y Al Al, ×1, 10.64, +71.4
Al Al Al Al Al Al Al Al Sc Al Al Al Al Al Al Y Al Al, ×1, 10.62, +37.8
Al Al Al Al Al Al Al Sc Al Al Al Al Al Al Al Al Y Al, ×1, 10.99, +69.7, left the framework
Al Sc Al Al Al Al Al Al Al Al Al Al Al Y Al Al Al Al, ×1, 10.90, +52.6
Al Al Al Al Sc Y Al Al Al Al Al Al Al Al Al Al Al Al, ×1, 11.19, +63.0
Al Al Al Al Al Al Sc Y Al Al Al Al Al Al Al Al Al Al, ×1, 11.10, +72.0
Al Al Al Sc Al Al Al Al Al Al Al Al Al Y Al Al Al Al, ×1, 10.93, +73.2
Al Al Al Al Al Al Al Al Al Al Al Al Al Y Sc Al Al Al, ×1, 10.64, +72.2
Al Al Al Al Al Al Al Al Sc Y Al Al Al Al Al Al Al Al, ×1, 10.78, +61.4
Al Al Al Al Al Al Al Sc Y Al Al Al Al Al Al Al Al Al, ×1, 10.68, +14.1
Y Al Al Al Al Al Al Sc Al Al Al Al Al Al Al Al Al Al, ×1, 10.74, +61.2
Al Al Al Al Al Al Al Al Y Al Sc Al Al Al Al Al Al Al, ×1, 10.65, +27.4
Al Al Al Al Al Al Al Al Y Al Al Al Sc Al Al Al Al Al, ×1, 10.66, +24.4
Y Al Al Al Al Al Al Al Al Al Al Al Sc Al Al Al Al Al, ×1, 10.67, +68.8
Al Al Sc Al Al Y Al Al Al Al Al Al Al Al Al Al Al Al, ×1, 11.21, +71.3
Al Al Sc Al Al Al Al Al Al Al Al Al Al Y Al Al Al Al, ×1, 10.89, +65.1
Al Al Al Sc Al Y Al Al Al Al Al Al Al Al Al Al Al Al, ×1, 10.85, +71.0
Al Al Al Al Al Sc Al Al Y Al Al Al Al Al Al Al Al Al, ×1, 10.67, +10.6
Y Al Al Al Al Sc Al Al Al Al Al Al Al Al Al Al Al Al, ×1, 10.70, +56.2
Al Al Al Al Al Al Al Al Sc Al Al Al Al Al Al Al Y Al, ×1, 10.83, +72.3
Al Al Al Al Al Al Al Al Al Al Al Sc Al Y Al Al Al Al, ×1, 10.65, +57.9
Y Al Al Al Al Al Al Al Al Al Al Sc Al Al Al Al Al Al, ×1, 10.61, +72.1
Al Al Al Al Al Al Al Al Y Al Al Sc Al Al Al Al Al Al, ×1, 10.42, +3.4
Al Al Al Al Al Al Al Al Sc Al Al Al Y Al Al Al Al Al, ×1, 10.72, +66.6
Al Al Al Al Al Y Al Sc Al Al Al Al Al Al Al Al Al Al, ×1, 11.17, +58.7
Al Al Al Al Al Sc Al Al Al Al Al Al Al Y Al Al Al Al, ×1, 10.96, +48.2
Al Al Al Al Al Al Al Al Al Al Al Sc Al Al Al Y Al Al, ×1, 10.77, +47.1
Al Al Al Al Al Al Al Al Al Al Al Al Al Al Y Sc Al Al, ×1, 10.62, +58.8
Al Al Sc Al Al Al Al Al Y Al Al Al Al Al Al Al Al Al, ×1, 10.67, +24.5
Al Al Al Al Al Al Al Al Al Al Al Y Al Sc Al Al Al Al, ×1, 10.64, +48.3
Al Al Al Al Al Al Al Al Sc Al Y Al Al Al Al Al Al Al, ×1, 10.77, +61.5
Al Al Al Al Al Al Al Al Al Al Al Al Sc Y Al Al Al Al, ×1, 11.13, +61.2
Al Al Al Al Al Al Al Y Sc Al Al Al Al Al Al Al Al Al, ×1, 10.77, +53.3
Al Al Al Al Al Al Al Sc Al Al Al Al Al Y Al Al Al Al, ×1, 11.19, +51.8
Al Al Al Sc Al Al Al Al Y Al Al Al Al Al Al Al Al Al, ×1, 10.62, +19.8
Y Al Al Al Al Al Al Al Al Al Al Al Al Al Sc Al Al Al, ×1, 10.66, +63.2
Y Al Al Sc Al Al Al Al Al Al Al Al Al Al Al Al Al Al, ×1, 10.68, +65.6
Al Al Al Al Al Al Al Al Y Al Al Al Al Al Sc Al Al Al, ×1, 10.57, +34.5
Al Sc Al Al Al Al Al Al Y Al Al Al Al Al Al Al Al Al, ×1, 10.68, +12.5
Y Sc Al Al Al Al Al Al Al Al Al Al Al Al Al Al Al Al, ×1, 10.75, +60.0
Al Al Al Al Al Al Al Al Al Sc Al Y Al Al Al Al Al Al, ×1, 10.51, +68.2
Al Al Al Al Al Sc Al Y Al Al Al Al Al Al Al Al Al Al, ×1, 11.16, +63.6
Al Al Al Al Al Y Al Al Sc Al Al Al Al Al Al Al Al Al, ×1, 10.71, +45.3
Al Al Al Al Al Al Al Al Al Al Al Y Al Al Al Sc Al Al, ×1, 10.62, +59.0
Sc Al Al Al Al Al Al Al Al Al Al Al Al Y Al Al Al Al, ×1, 10.69, +40.3
Al Al Al Al Al Al Al Al Sc Al Al Al Al Y Al Al Al Al, ×1, 10.63, +17.3
Al Al Al Al Sc Al Al Al Y Al Al Al Al Al Al Al Al Al, ×1, 10.68, +17.3
Y Al Al Al Sc Al Al Al Al Al Al Al Al Al Al Al Al Al, ×1, 10.74, +70.2
Al Al Al Al Al Al Sc Al Y Al Al Al Al Al Al Al Al Al, ×1, 10.63, +30.2
Y Al Al Al Al Al Sc Al Al Al Al Al Al Al Al Al Al Al, ×1, 10.71, +67.2, left the framework

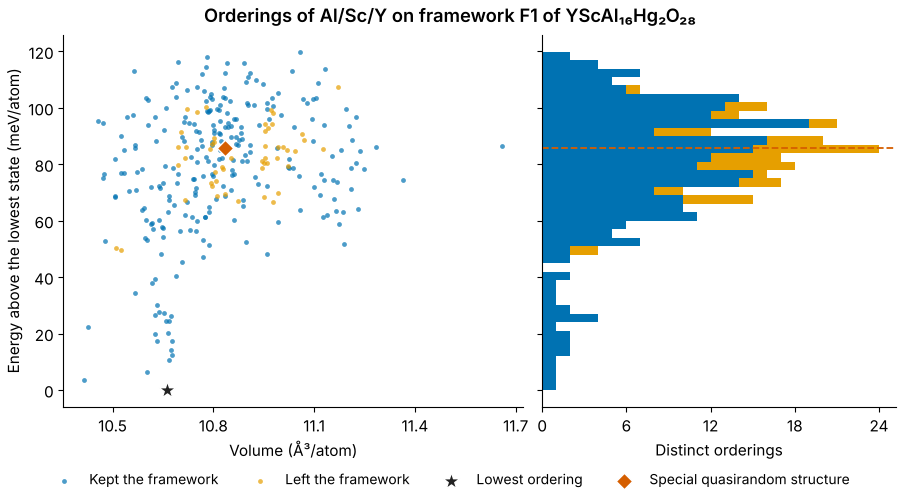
The 306 distinct orderings of Al/Sc/Y in the 48-atom cell of framework F1 lie from 0.0 to +119.9 meV/atom once relaxed. The special quasirandom structure lies at +85.7. The mean over all arrangements is +79.1. In 50 the atoms left the framework.
